# Raman spectrum: TaVAu2O6, polymorph F2

The nominal charges in TaVAu2O6 are Ta +5, V +5, Au +1 and O -2.

The state of this polymorph that was run is F2-1.

## The Raman tensors

A vibration scatters light if it changes the polarisability. The modes are from r²SCAN+rVV10. Each allowed mode was frozen in, by 0.03 Å for the atom that moves most and in both senses, and ε∞ was calculated for both in r²SCAN, in our DFT code, on a mesh of 5×5×3 k-points. That was only the starting mesh: at a gap of 0.82 eV our DFT code was left to choose the final one, which needn't settle ε∞ itself, and a finer start needn't end on a finer mesh. The slope of the polarisability is V/4π times that of ε∞, and was averaged over the symmetry. This took the place of third-order perturbation theory, whose bound on its own error was 47% of the largest entry, and so over the 25% that is accepted.

Our DFT code returned these values of ε∞, as xx, yy, zz, yz, xz and xy, with the normal coordinate Q in Å √amu:

| cm⁻¹ | Symmetry | Q | At +Q | At −Q |
| --- | --- | --- | --- | --- |
| 69.9 | Bg | 0.6014 | 7.398733 8.922985 7.730834 0.037974 -0.306623 -0.011593 | 7.398606 8.923158 7.731153 -0.037900 -0.306745 0.011133 |
| 90.7 | Bg | 0.6618 | 7.398596 8.916662 7.725648 0.006552 -0.304842 0.012048 | 7.398768 8.916574 7.725318 -0.006235 -0.304778 -0.012523 |
| 107.1 | Ag | 0.4567 | 7.425495 8.934257 7.724070 0.000000 -0.310997 0.000000 | 7.373023 8.912760 7.730517 0.000000 -0.300135 0.000000 |
| 123.5 | Ag | 0.5986 | 7.389412 8.960196 7.730338 0.000000 -0.310826 0.000000 | 7.408232 8.879675 7.724277 0.000000 -0.300993 0.000000 |
| 149.6 | Bg | 0.3408 | 7.398833 8.921281 7.727446 -0.004043 -0.306015 -0.012690 | 7.398768 8.920919 7.727261 0.004277 -0.306059 0.012178 |
| 162.4 | Bg | 0.3262 | 7.400900 8.923246 7.729442 -0.019552 -0.305798 -0.012661 | 7.401097 8.923271 7.729456 0.019679 -0.305751 0.012214 |
| 162.6 | Ag | 0.3891 | 7.415597 8.940324 7.690287 0.000000 -0.297484 0.000000 | 7.382096 8.906970 7.766138 0.000000 -0.314650 0.000000 |
| 213.4 | Ag | 0.6060 | 7.385586 8.883830 7.732028 0.000000 -0.339280 0.000000 | 7.420959 8.971343 7.736294 0.000000 -0.273641 0.000000 |
| 231.4 | Bg | 0.4909 | 7.399109 8.922281 7.727550 0.006881 -0.306195 -0.013918 | 7.399062 8.921975 7.727693 -0.006799 -0.306331 0.013421 |
| 238.4 | Ag | 0.4516 | 7.367379 8.941003 7.737114 0.000000 -0.297337 0.000000 | 7.435804 8.910995 7.725583 0.000000 -0.314429 0.000000 |
| 272.2 | Bg | 0.2307 | 7.399169 8.923959 7.729030 0.007465 -0.305929 0.008590 | 7.399105 8.923496 7.728901 -0.007291 -0.306050 -0.009153 |
| 287.6 | Bg | 0.2229 | 7.400143 8.923658 7.729117 -0.026828 -0.305778 -0.008960 | 7.400004 8.922911 7.728948 0.027072 -0.305844 0.008359 |
| 313.9 | Ag | 0.2835 | 7.431851 8.942524 7.824269 0.000000 -0.325182 0.000000 | 7.372136 8.909520 7.638802 0.000000 -0.285978 0.000000 |
| 342.5 | Ag | 0.2130 | 7.400833 8.909489 7.709781 0.000000 -0.302811 0.000000 | 7.401841 8.941603 7.748947 0.000000 -0.308856 0.000000 |
| 355.6 | Bg | 0.3240 | 7.404754 8.927790 7.733774 0.039119 -0.306390 0.042420 | 7.404906 8.928296 7.733649 -0.038979 -0.306057 -0.042814 |
| 378.5 | Ag | 0.2272 | 7.361243 8.899755 7.698095 0.000000 -0.282289 0.000000 | 7.442081 8.954122 7.762605 0.000000 -0.331568 0.000000 |
| 455.7 | Ag | 0.2890 | 7.324945 8.862256 7.785310 0.000000 -0.266591 0.000000 | 7.495883 9.020264 7.712799 0.000000 -0.351775 0.000000 |
| 490.5 | Bg | 0.2542 | 7.403320 8.929247 7.731635 -0.021642 -0.305060 -0.051282 | 7.403274 8.928886 7.731691 0.021769 -0.305090 0.050865 |
| 495.5 | Ag | 0.2182 | 7.412485 8.972533 7.708921 0.000000 -0.285039 0.000000 | 7.394502 8.886404 7.757959 0.000000 -0.325532 0.000000 |
| 670.5 | Bg | 0.2941 | 7.395234 8.911153 7.725197 -0.009029 -0.305950 0.024411 | 7.395080 8.910890 7.725020 0.009107 -0.306056 -0.024829 |
| 736.1 | Ag | 0.2676 | 7.298927 8.764582 7.676840 0.000000 -0.330148 0.000000 | 7.511290 9.121440 7.811705 0.000000 -0.286763 0.000000 |
| 822.6 | Ag | 0.2671 | 7.674708 9.105712 7.878089 0.000000 -0.366538 0.000000 | 7.148300 8.739533 7.584040 0.000000 -0.259675 0.000000 |
| 870.9 | Ag | 0.2024 | 7.225422 8.683989 7.509966 0.000000 -0.314897 0.000000 | 7.596130 9.219433 7.982489 0.000000 -0.291176 0.000000 |
| 945.3 | Ag | 0.2299 | 7.352886 8.796162 7.635094 0.000000 -0.332096 0.000000 | 7.503219 9.079483 7.836950 0.000000 -0.278359 0.000000 |

The mean of a mode's two senses misses the relaxed cell's ε∞ by up to 0.044. That differs from mode to mode, so much of it is probably the change of ε∞ in second order. What the two senses share cancels in their difference.

So the Raman tensors, in Å²/√amu, are as follows, with one for each partner of a degenerate mode.

| cm⁻¹ | Symmetry | xx | yy | zz | yz | xz | xy |
| --- | --- | --- | --- | --- | --- | --- | --- |
| 69.9 | Bg | 0.000 | 0.000 | 0.000 | 1.335 | 0.000 | -0.400 |
| 90.7 | Bg | 0.000 | 0.000 | 0.000 | 0.204 | 0.000 | 0.393 |
| 107.1 | Ag | 1.216 | 0.498 | -0.149 | 0.000 | -0.252 | 0.000 |
| 123.5 | Ag | -0.333 | 1.423 | 0.107 | 0.000 | -0.174 | 0.000 |
| 149.6 | Bg | 0.000 | 0.000 | 0.000 | -0.258 | 0.000 | -0.772 |
| 162.4 | Bg | 0.000 | 0.000 | 0.000 | -1.272 | 0.000 | -0.807 |
| 162.6 | Ag | 0.911 | 0.907 | -2.063 | 0.000 | 0.467 | 0.000 |
| 213.4 | Ag | -0.618 | -1.528 | -0.074 | 0.000 | -1.146 | 0.000 |
| 231.4 | Bg | 0.000 | 0.000 | 0.000 | 0.295 | 0.000 | -0.589 |
| 238.4 | Ag | -1.603 | 0.703 | 0.270 | 0.000 | 0.400 | 0.000 |
| 272.2 | Bg | 0.000 | 0.000 | 0.000 | 0.677 | 0.000 | 0.814 |
| 287.6 | Bg | 0.000 | 0.000 | 0.000 | -2.559 | 0.000 | -0.822 |
| 313.9 | Ag | 2.228 | 1.232 | 6.921 | 0.000 | -1.463 | 0.000 |
| 342.5 | Ag | -0.050 | -1.595 | -1.945 | 0.000 | 0.300 | 0.000 |
| 355.6 | Bg | 0.000 | 0.000 | 0.000 | 2.551 | 0.000 | 2.784 |
| 378.5 | Ag | -3.765 | -2.532 | -3.005 | 0.000 | 2.295 | 0.000 |
| 455.7 | Ag | -6.258 | -5.784 | 2.655 | 0.000 | 3.118 | 0.000 |
| 490.5 | Bg | 0.000 | 0.000 | 0.000 | -1.807 | 0.000 | -4.252 |
| 495.5 | Ag | 0.872 | 4.177 | -2.378 | 0.000 | 1.964 | 0.000 |
| 670.5 | Bg | 0.000 | 0.000 | 0.000 | -0.652 | 0.000 | 1.771 |
| 736.1 | Ag | -8.396 | -14.109 | -5.332 | 0.000 | -1.715 | 0.000 |
| 822.6 | Ag | 20.849 | 14.503 | 11.646 | 0.000 | -4.232 | 0.000 |
| 870.9 | Ag | -19.374 | -27.984 | -24.695 | 0.000 | -1.240 | 0.000 |
| 945.3 | Ag | -6.918 | -13.038 | -9.289 | 0.000 | -2.473 | 0.000 |

## The lines of a powder

A powder sees only a tensor's mean a and its anisotropy γ, summed in squares over any partners. The activity, here for each primitive cell, is 45a² + 7γ², and the depolarisation ratio is 3γ²/(45a² + 4γ²), which is 0.75 unless the mode keeps the whole symmetry. For the strongest line, at 871 cm⁻¹ (Ag), a² = 576.8547 and γ² = 61.2372 Å⁴/amu, so 45a² + 7γ² = 26387.12. A line's area is the activity times (ν₀ − ν)⁴ (n + 1)/ν, where ν₀ is the laser's 18,797 cm⁻¹ and n is the mode's occupation, here 0.016 at 300 K. As the share of the light that is sent straight back, this line's is 6976 × 10⁻⁹ per cm and steradian.

| cm⁻¹ | Symmetry | a² | γ² | Activity (Å⁴/amu) | Depolarisation | Area (strongest = 100) | Kinetic energy and motion |
| --- | --- | --- | --- | --- | --- | --- | --- |
| 69.9 | Bg | 0 | 5.82 | 40.8 | 0.75 | 7.9 | Au 98% |
| 90.7 | Bg | 0 | 0.588 | 4.12 | 0.75 | 0.5 | Au 81% |
| 107.1 | Ag | 0.272 | 1.59 | 23.4 | 0.26 | 2.1 | Ta 61%, O 28% |
| 123.5 | Ag | 0.159 | 2.59 | 25.3 | 0.44 | 1.8 | Au 99% |
| 149.6 | Bg | 0 | 1.99 | 13.9 | 0.75 | 0.7 | O 55%, V 25% |
| 162.4 | Bg | 0 | 6.81 | 47.7 | 0.75 | 2.1 | O 93% |
| 162.6 | Ag | 0.0066 | 9.48 | 66.7 | 0.74 | 2.9 | V 44%, O 37%, Ta 19% |
| 213.4 | Ag | 0.548 | 5.56 | 63.6 | 0.36 | 1.7 | Ta 66%, V 21% |
| 231.4 | Bg | 0 | 1.30 | 9.12 | 0.75 | 0.2 | Ta 70%, O 26% |
| 238.4 | Ag | 0.0441 | 4.99 | 36.9 | 0.68 | 0.8 | V 41%, Ta 31%, O 28% |
| 272.2 | Bg | 0 | 3.36 | 23.5 | 0.75 | 0.4 | O 85% |
| 287.6 | Bg | 0 | 21.7 | 152 | 0.75 | 2.6 | O 86% |
| 313.9 | Ag | 12.0 | 34.1 | 778 | 0.15 | 11.7 | O 86% |
| 342.5 | Ag | 1.43 | 3.32 | 87.7 | 0.13 | 1.2 | O 95% |
| 355.6 | Bg | 0 | 42.8 | 299 | 0.75 | 3.7 | O 77%, V 21% |
| 378.5 | Ag | 9.61 | 17.0 | 551 | 0.10 | 6.3 | O 90% |
| 455.7 | Ag | 9.79 | 105 | 1173 | 0.37 | 10.3 | O 98% |
| 490.5 | Bg | 0 | 64.0 | 448 | 0.75 | 3.6 | O 96% |
| 495.5 | Ag | 0.793 | 43.8 | 342 | 0.62 | 2.7 | O 92% |
| 670.5 | Bg | 0 | 10.7 | 74.8 | 0.75 | 0.4 | O 68%, V 32%; stretches V–O |
| 736.1 | Ag | 86.1 | 68.4 | 4353 | 0.05 | 20.4 | O 82%, V 18%; stretches V–O |
| 822.6 | Ag | 245 | 120 | 11886 | 0.03 | 48.4 | O 80%, V 19%; stretches V–O |
| 870.9 | Ag | 577 | 61.2 | 26387 | 0.01 | 100.0 | O 84%, V 16%; stretches V–O |
| 945.3 | Ag | 95.0 | 46.9 | 4605 | 0.03 | 15.7 | O 87% |

The Raman tensors are static ones, which hold for a laser well below the crystal's electronic transitions. On its k-mesh, r²SCAN+rVV10 gives 0.82 eV for both the gap and the smallest direct gap. The r²SCAN run for the field gives a gap of 0.88 eV on its own mesh. HSE06 gives 1.54 eV, on the mesh of its run in a field. The laser's 2.33 eV is above every gap calculated here, so the crystal is likely to absorb the light and scatter it resonantly.

These gaps are only a guide to where absorption starts, since semilocal functionals tend to make gaps too small, a k-mesh can miss the band edges, and excitons are left out. The modes' frequencies and symmetries don't depend on the laser, but the strengths are those of scattering far from resonance, and a spectrum measured with this laser may have different ones.

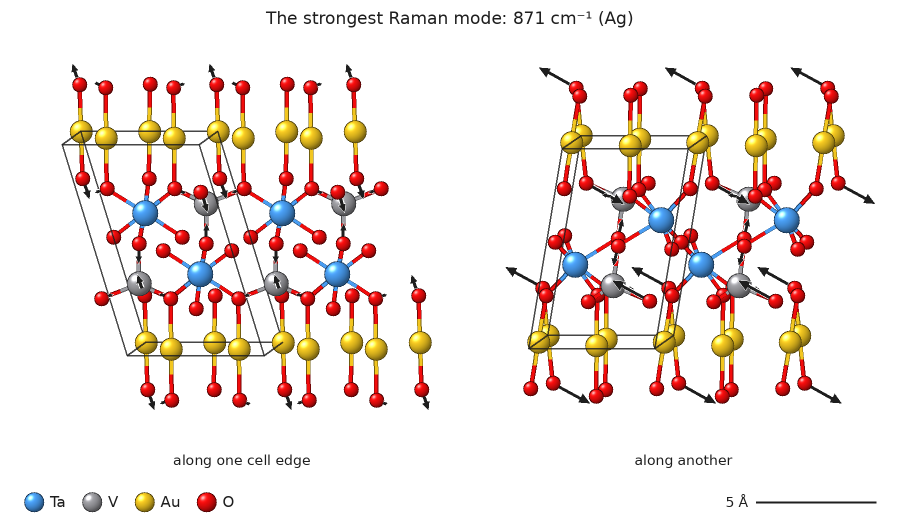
The strongest Raman mode of polymorph F2 of TaVAu2O6, at 871 cm⁻¹ (Ag). Its kinetic energy and motion: O 84%, V 16%; stretches V–O. The arrows give the atoms' displacements, much enlarged and seen along two edges of the cell. Those under 15% of the largest are left out.

With each line a Lorentzian of 6 cm⁻¹, an assumed width, the spectrum's peaks are as follows, in % of the tallest.

| cm⁻¹ | Height |
| --- | --- |
| 70 | 7.9 |
| 90 | 0.8 |
| 107 | 2.2 |
| 124 | 1.9 |
| 150 | 1.0 |
| 162 | 5.0 |
| 213 | 1.8 |
| 238 | 1.0 |
| 272 | 0.6 |
| 288 | 2.8 |
| 314 | 11.8 |
| 342 | 1.5 |
| 356 | 4.0 |
| 378 | 6.4 |
| 456 | 10.4 |
| 491 | 4.4 |
| 495 | 3.8 |
| 670 | 0.5 |
| 736 | 20.5 |
| 823 | 48.7 |
| 871 | 100.0 |
| 945 | 15.9 |

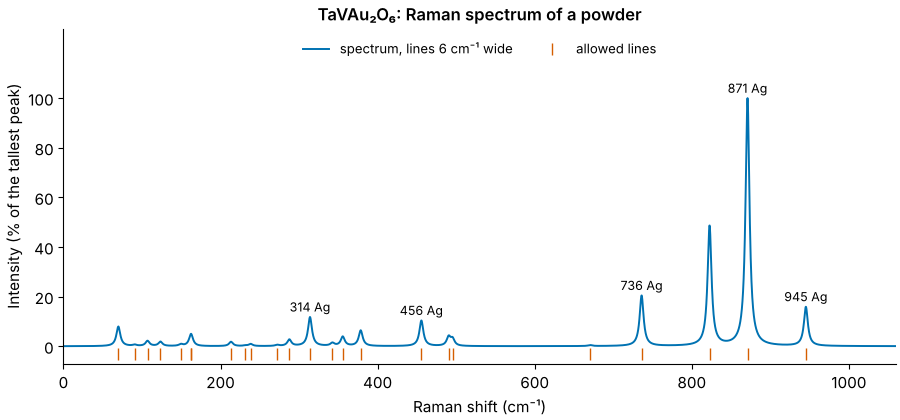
The Stokes Raman spectrum of a powder of polymorph F2 of TaVAu2O6, for a laser at 532 nm and 300 K, with resonance left out, with an assumed width of 6 cm⁻¹. The ticks mark every real line that symmetry allows.

## Error bars

Strong modes were repeated from a mesh of 7×7×4, which returned:

| cm⁻¹ | Symmetry | Q | At +Q | At −Q |
| --- | --- | --- | --- | --- |
| 870.9 | Ag | 0.2024 | 7.225469 8.674377 7.505954 0.000000 -0.313809 0.000000 | 7.596760 9.195471 7.977495 0.000000 -0.289577 0.000000 |
| 490.5 | Bg | 0.2542 | 7.403661 8.914084 7.727325 -0.021910 -0.303609 -0.050957 | 7.403710 8.914163 7.726959 0.021484 -0.303653 0.051416 |

Of its k-points, the first of these modes' main run printed:

```
solved inside a basis spanned on kpoints, on 8×8×6 k-points, which do not settle them: ε∞ is read to err by 1.1e-1, Z* by 1.5e-1 e
```

Of its k-points, its repeat printed:

```
solved inside a basis spanned on kpoints, on 12×12×8 k-points, taken by the longest dipole's decay: ε∞ is read to err by 3.2e-2, Z* by 1.2e-1 e
```

For the mode at 871 cm⁻¹ (Ag), the tensor above, which is averaged over the symmetry, has a summed square of 1771 Å⁴/amu. Times (8πQ/V)², with V = 265.91 Å³, that is 0.6485 for the change in ε∞. The repeat gives 0.6329, which differs by 3%, rounded up. For the mode at 490 cm⁻¹ (Bg), the tensor above, which is averaged over the symmetry, has a summed square of 42.68 Å⁴/amu. Times (8πQ/V)², with V = 265.91 Å³, that is 0.02464 for the change in ε∞. The repeat gives 0.02473, which differs by 1%, rounded up. The areas are uncertain by about as much.

The error bars are numerical, and rounded up. They leave out the functional's own error, which is usually the larger, and all effects of temperature.

```
Our DFT code, r²SCAN, the Raman tensors by third-order perturbation theory: 20 atoms (C2/m at rest), 5×4×3 k-points, 500 eV, 9.9 min on one NVIDIA H100 GPU
Our DFT code, r²SCAN, ε∞ of a frozen mode: 20 atoms (C2/m at rest), 5×5×3 k-points, 500 eV, 161 s (median of 48 runs) on one NVIDIA H100 GPU
Our DFT code, r²SCAN, ε∞ of a frozen mode, from a finer mesh: 20 atoms (C2/m at rest), 7×7×4 k-points, 500 eV, 6.7 min (median of 4 runs) on one NVIDIA H100 GPU
```

## Limits

The polarisability is the static one. Widths are assumed, and overtones and longitudinal lines are left out.
